# The electronic properties of each polymorph of SrSn3PbTe9

The nominal charges in SrSn3PbTe9 are Sr +2, Sn +4, Pb +4 and Te -2. A search with a learned interatomic potential found its low states, of which a few were chosen to stand for the rest. The states were relaxed in DFT (VASP 6.6.1, r²SCAN+rVV10, PAW, a cutoff of 600 eV, no spin-orbit coupling and no U), keeping their symmetry. They were picked by the potential's energies, as the lowest states of the close polymorphs and of some unlike ones, with samples of the orderings, so some low states are left out. The relaxations used a coarser k-mesh than the final energies and bands. A structure is given by its space group, its conventional cell in Å and degrees, and one atom of each site, with its Wyckoff position and fractional coordinates. Wave vectors and meshes refer to the primitive cell that was calculated, which isn't always the one printed. An atom's neighbours are those within 1.2 times the distance of its nearest, with each distance scaled by the two atoms' covalent radii, and any within the sum of those radii.

The states, with their space group (at a looser tolerance than in the listed structures), their energy in meV per atom above the lowest in DFT and in the learned potential, their volume in Å³/atom, and their r²SCAN+rVV10 gap in eV:
S7 (an ordered state of polymorph F1), P1: 0.0, +0.6, 32.71, metal
S1 (an ordered state of polymorph F1), P1: +0.5, 0.0, 32.71, metal
F1-1 (one ordering of polymorph F1), Pm: +2.7, +1.7, 32.48, metal
F1-39 (an ordering of polymorph F1), P1: +3.9, +3.2, 32.48, metal
F2-1 (one ordering of polymorph F1), Cm: +4.8, +1.7, 32.41, metal, not fully relaxed
F3-1 (one ordering of polymorph F3), P1: +7.8, +7.3, 32.71, metal, not fully relaxed
F1-1072 (an ordering of polymorph F1), P1: +8.3, +7.6, 32.56, metal
F2-327 (an ordering of polymorph F1), P1: +10.7, +7.2, 32.50, metal, not fully relaxed
F1-483 (an ordering of polymorph F1), P1: +10.9, +5.8, 32.60, metal, not fully relaxed
F3-48 (an ordering of polymorph F3), P1: +12.3, +10.5, 32.92, metal, not fully relaxed
F1-1917 (an ordering of polymorph F1), P1: +14.2, +10.3, 32.61, metal
F3-301 (an ordering of polymorph F3), P1: +17.7, +14.8, 32.91, metal, not fully relaxed
F3-527 (an ordering of polymorph F3), P1: +18.7, +18.2, 32.99, metal
S1285 (an ordered state), P1: +20.9, +17.5, 32.78, metal
F1-SQS (a special quasirandom structure of polymorph F1), P1: +36.3, +39.1, 33.10, metal, not fully relaxed
DFT failed for 3 more states: 3 ran out of time.

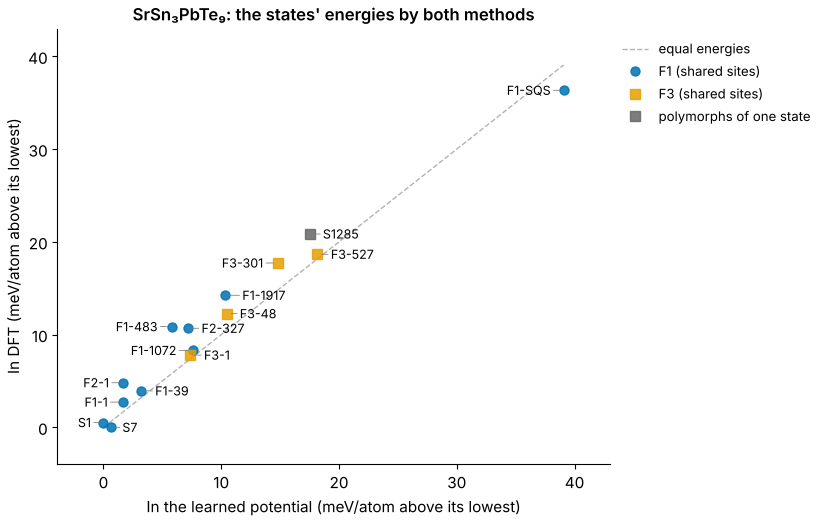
The static energies of the 15 states calculated in r²SCAN+rVV10 against the learned potential's, by polymorph. DFT puts S7 lowest, and the potential's lowest of these, S1, 0.5 meV/atom above it. After a common shift the two differ by 2.0 meV/atom, as a root mean square.

## Each polymorph's properties

Each polymorph has its own properties, averaged over its own orderings and no others. An ordering's share is the potential's, for all the orderings that it stands for, times the Boltzmann factor of what DFT changes in the energy of its cell. Where one ordering's DFT energy is rough, its polymorph keeps the potential's shares, and DFT moves no weight. An error of 1 meV per atom in a large cell is several kT, so DFT's shares can fall on one ordering by chance, and the average under the potential's own shares follows in brackets. The spread is that over the orderings. The polymorphs' properties are for static structures, with no thermal expansion and no shift of the gap by vibrations.

Polymorph F1 at 100 K, from its state S7 alone, its lowest in free energy:
volume: 32.71 Å³/atom
share that is metallic: 1.00
r²SCAN+rVV10 gap: 0.000 eV
density of states at the Fermi level: 0.232 per eV and atom

Polymorph F1 at 200 K, from its state S7 alone, its lowest in free energy:
volume: 32.71 Å³/atom
share that is metallic: 1.00
r²SCAN+rVV10 gap: 0.000 eV
density of states at the Fermi level: 0.232 per eV and atom

Polymorph F1 at 300 K, from its state S7 alone, its lowest in free energy:
volume: 32.71 Å³/atom
share that is metallic: 1.00
r²SCAN+rVV10 gap: 0.000 eV
density of states at the Fermi level: 0.232 per eV and atom

Polymorph F1 at 450 K: F1-39 62%, F1-483 26%, F1-1072 9.3%, F1-1 1.7%. That is 2.2 effective orderings, and the weights are the potential's.
volume: 32.52 Å³/atom, spread 0.06 (32.52)
share that is metallic: 1.00
r²SCAN+rVV10 gap: 0.000 eV
density of states at the Fermi level: 0.290 per eV and atom, spread 0.018 (0.290)

Polymorph F1 at 600 K: F1-39 37%, F1-483 33%, F1-1072 25%, F1-1917 4.7%. That is 3.2 effective orderings, and the weights are the potential's.
volume: 32.54 Å³/atom, spread 0.06 (32.54)
share that is metallic: 1.00
r²SCAN+rVV10 gap: 0.000 eV
density of states at the Fermi level: 0.296 per eV and atom, spread 0.018 (0.296)

Polymorph F1 at 750 K: F1-1072 36%, F1-483 31%, F1-39 22%, F1-1917 11%. That is 3.5 effective orderings, and the weights are the potential's.
volume: 32.56 Å³/atom, spread 0.05 (32.56)
share that is metallic: 1.00
r²SCAN+rVV10 gap: 0.000 eV
density of states at the Fermi level: 0.297 per eV and atom, spread 0.017 (0.297)

Polymorph F1 at 900 K: F1-1072 41%, F1-483 27%, F1-1917 18%, F1-39 14%. That is 3.4 effective orderings, and the weights are the potential's.
volume: 32.57 Å³/atom, spread 0.04 (32.57)
share that is metallic: 1.00
r²SCAN+rVV10 gap: 0.000 eV
density of states at the Fermi level: 0.296 per eV and atom, spread 0.015 (0.296)

Polymorph F1 at 1050 K: F1-1072 43%, F1-1917 25%, F1-483 23%, F1-39 9.4%. That is 3.2 effective orderings, and the weights are the potential's.
volume: 32.57 Å³/atom, spread 0.04 (32.57)
share that is metallic: 1.00
r²SCAN+rVV10 gap: 0.000 eV
density of states at the Fermi level: 0.295 per eV and atom, spread 0.014 (0.295)

Polymorph F1 at 1200 K: F1-1072 43%, F1-1917 31%, F1-483 19%, F1-39 6.7%. That is 3.1 effective orderings, and the weights are the potential's.
volume: 32.58 Å³/atom, spread 0.04 (32.58)
share that is metallic: 1.00
r²SCAN+rVV10 gap: 0.000 eV
density of states at the Fermi level: 0.294 per eV and atom, spread 0.013 (0.294)

Polymorph F1 at 1500 K: F1-1917 42%, F1-1072 40%, F1-483 14%, F1-39 4.0%. That is 2.8 effective orderings, and the weights are the potential's.
volume: 32.59 Å³/atom, spread 0.03 (32.59)
share that is metallic: 1.00
r²SCAN+rVV10 gap: 0.000 eV
density of states at the Fermi level: 0.292 per eV and atom, spread 0.012 (0.292)

Polymorph F1 at 1800 K: F1-1917 51%, F1-1072 35%, F1-483 11%, F1-39 2.6%. That is 2.5 effective orderings, and the weights are the potential's.
volume: 32.59 Å³/atom, spread 0.03 (32.59)
share that is metallic: 1.00
r²SCAN+rVV10 gap: 0.000 eV
density of states at the Fermi level: 0.291 per eV and atom, spread 0.011 (0.291)

Polymorph F3 at 100 K: F3-1 100%. That is 1.0 effective orderings, and the weights are the potential's.
volume: 32.71 Å³/atom, spread 0.01 (32.71)
share that is metallic: 1.00
r²SCAN+rVV10 gap: 0.000 eV
density of states at the Fermi level: 0.241 per eV and atom, spread 0.000 (0.241)

Polymorph F3 at 200 K: F3-1 92%, F3-48 7.5%. That is 1.2 effective orderings, and the weights are the potential's.
volume: 32.72 Å³/atom, spread 0.06 (32.72)
share that is metallic: 1.00
r²SCAN+rVV10 gap: 0.000 eV
density of states at the Fermi level: 0.242 per eV and atom, spread 0.002 (0.242)

Polymorph F3 at 300 K: F3-1 72%, F3-48 27%. That is 1.7 effective orderings, and the weights are the potential's.
volume: 32.76 Å³/atom, spread 0.10 (32.76)
share that is metallic: 1.00
r²SCAN+rVV10 gap: 0.000 eV
density of states at the Fermi level: 0.244 per eV and atom, spread 0.004 (0.244)

Polymorph F3 at 450 K: F3-48 50%, F3-1 44%, F3-301 6.3%. That is 2.3 effective orderings, and the weights are the potential's.
volume: 32.83 Å³/atom, spread 0.11 (32.83)
share that is metallic: 1.00
r²SCAN+rVV10 gap: 0.000 eV
density of states at the Fermi level: 0.247 per eV and atom, spread 0.006 (0.247)

Polymorph F3 at 600 K: F3-48 54%, F3-1 26%, F3-301 18%, F3-527 2.4%. That is 2.5 effective orderings, and the weights are the potential's.
volume: 32.87 Å³/atom, spread 0.09 (32.87)
share that is metallic: 1.00
r²SCAN+rVV10 gap: 0.000 eV
density of states at the Fermi level: 0.250 per eV and atom, spread 0.007 (0.250)

Polymorph F3 at 750 K: F3-48 49%, F3-301 28%, F3-1 16%, F3-527 6.9%. That is 2.9 effective orderings, and the weights are the potential's.
volume: 32.89 Å³/atom, spread 0.08 (32.89)
share that is metallic: 1.00
r²SCAN+rVV10 gap: 0.000 eV
density of states at the Fermi level: 0.252 per eV and atom, spread 0.008 (0.252)

Polymorph F3 at 900 K: F3-48 42%, F3-301 35%, F3-527 13%, F3-1 10%. That is 3.1 effective orderings, and the weights are the potential's.
volume: 32.91 Å³/atom, spread 0.07 (32.91)
share that is metallic: 1.00
r²SCAN+rVV10 gap: 0.000 eV
density of states at the Fermi level: 0.253 per eV and atom, spread 0.009 (0.253)

Polymorph F3 at 1050 K: F3-301 39%, F3-48 35%, F3-527 19%, F3-1 6.8%. That is 3.2 effective orderings, and the weights are the potential's.
volume: 32.92 Å³/atom, spread 0.06 (32.92)
share that is metallic: 1.00
r²SCAN+rVV10 gap: 0.000 eV
density of states at the Fermi level: 0.253 per eV and atom, spread 0.010 (0.253)

Polymorph F3 at 1200 K: F3-301 40%, F3-48 29%, F3-527 26%, F3-1 4.9%. That is 3.2 effective orderings, and the weights are the potential's.
volume: 32.93 Å³/atom, spread 0.06 (32.93)
share that is metallic: 1.00
r²SCAN+rVV10 gap: 0.000 eV
density of states at the Fermi level: 0.252 per eV and atom, spread 0.010 (0.252)

Polymorph F3 at 1500 K: F3-301 39%, F3-527 37%, F3-48 21%, F3-1 2.8%. That is 3.0 effective orderings, and the weights are the potential's.
volume: 32.94 Å³/atom, spread 0.05 (32.94)
share that is metallic: 1.00
r²SCAN+rVV10 gap: 0.000 eV
density of states at the Fermi level: 0.251 per eV and atom, spread 0.011 (0.251)

Polymorph F3 at 1800 K: F3-527 47%, F3-301 35%, F3-48 16%, F3-1 1.8%. That is 2.7 effective orderings, and the weights are the potential's.
volume: 32.95 Å³/atom, spread 0.05 (32.95)
share that is metallic: 1.00
r²SCAN+rVV10 gap: 0.000 eV
density of states at the Fermi level: 0.250 per eV and atom, spread 0.011 (0.250)

Polymorph S1285, which is taken as one ordered structure:
volume: 32.78 Å³/atom
share that is metallic: 1.00
r²SCAN+rVV10 gap: 0.000 eV
density of states at the Fermi level: 0.299 per eV and atom

The average density of states at the Fermi level of polymorph F1 at 900 K, as each ordering's share times its value:
F1-1072: 0.4139 × 0.292 = 0.1211
F1-483: 0.2669 × 0.320 = 0.0855
F1-1917: 0.1802 × 0.284 = 0.0512
F1-39: 0.1378 × 0.278 = 0.0383
F1-1: 0.0011 × 0.288 = 0.0003
The sum is 0.2963 over shares of 0.9999, which gives 0.296 per eV and atom.

The average density of states at the Fermi level of polymorph F3 at 300 K, as each ordering's share times its value:
F3-1: 0.7250 × 0.241 = 0.1751
F3-48: 0.2697 × 0.249 = 0.0673
F3-301: 0.0053 × 0.264 = 0.0014
The sum is 0.2437 over shares of 1.0000, which gives 0.244 per eV and atom.

The average density of states at the Fermi level of polymorph F3 at 900 K, as each ordering's share times its value:
F3-48: 0.4180 × 0.249 = 0.1042
F3-301: 0.3524 × 0.264 = 0.0930
F3-527: 0.1296 × 0.240 = 0.0311
F3-1: 0.1001 × 0.241 = 0.0242
The sum is 0.2525 over shares of 1.0001, which gives 0.252 per eV and atom.

The mean density of states of polymorph F1 at 300 K, per eV and atom, every 0.2 eV from -8 eV, with each ordering's valence top or Fermi level at 0:
0.07 0.04 0.18 0.34 0.37 0.33 0.30 0.20 0.08 0.10 0.09 0.04 0.11 0.17 0.22 0.27 0.31 0.36 0.56 0.61 0.55 0.53 0.57 0.71 0.66 0.66 0.69 0.75 0.82 0.94 0.98 0.82 0.84 0.84 0.74 0.65 0.62 0.59 0.47 0.31 0.25 0.10 0.06 0.10 0.18 0.24 0.58 0.72 0.58 0.61 0.62 0.55 0.56 0.56 0.54 0.50 0.61 0.75 0.75

The mean density of states of polymorph F1 at 900 K, per eV and atom, every 0.2 eV from -8 eV, with each ordering's valence top or Fermi level at 0:
0.09 0.09 0.17 0.30 0.39 0.35 0.30 0.22 0.09 0.11 0.05 0.07 0.13 0.17 0.21 0.22 0.30 0.43 0.52 0.53 0.49 0.54 0.58 0.68 0.73 0.74 0.79 0.76 0.81 0.77 0.84 0.84 0.90 0.89 0.68 0.65 0.62 0.57 0.49 0.43 0.30 0.15 0.13 0.10 0.07 0.17 0.48 0.69 0.65 0.65 0.61 0.54 0.53 0.52 0.57 0.64 0.70 0.76 0.68 0.61

The mean density of states of polymorph F3 at 300 K, per eV and atom, every 0.2 eV from -8 eV, with each ordering's valence top or Fermi level at 0:
0.09 0.11 0.19 0.28 0.41 0.36 0.27 0.20 0.12 0.06 0.05 0.12 0.14 0.16 0.23 0.25 0.29 0.41 0.47 0.52 0.57 0.56 0.60 0.73 0.76 0.69 0.66 0.76 0.83 0.92 0.86 0.80 0.84 0.91 0.70 0.69 0.68 0.49 0.41 0.34 0.26 0.10 0.10 0.31 0.26 0.40 0.44 0.47 0.44 0.44 0.62 0.61 0.62 0.68 0.50 0.58 0.67 0.75 0.80

The mean density of states of polymorph F3 at 900 K, per eV and atom, every 0.2 eV from -8 eV, with each ordering's valence top or Fermi level at 0:
0.16 0.05 0.15 0.29 0.39 0.41 0.34 0.17 0.12 0.08 0.05 0.10 0.13 0.15 0.21 0.26 0.28 0.39 0.46 0.53 0.57 0.55 0.55 0.72 0.73 0.71 0.68 0.78 0.84 0.88 0.86 0.81 0.81 0.92 0.76 0.69 0.67 0.53 0.47 0.35 0.27 0.11 0.09 0.25 0.22 0.41 0.46 0.46 0.46 0.48 0.57 0.60 0.57 0.67 0.58 0.57 0.65 0.73 0.76

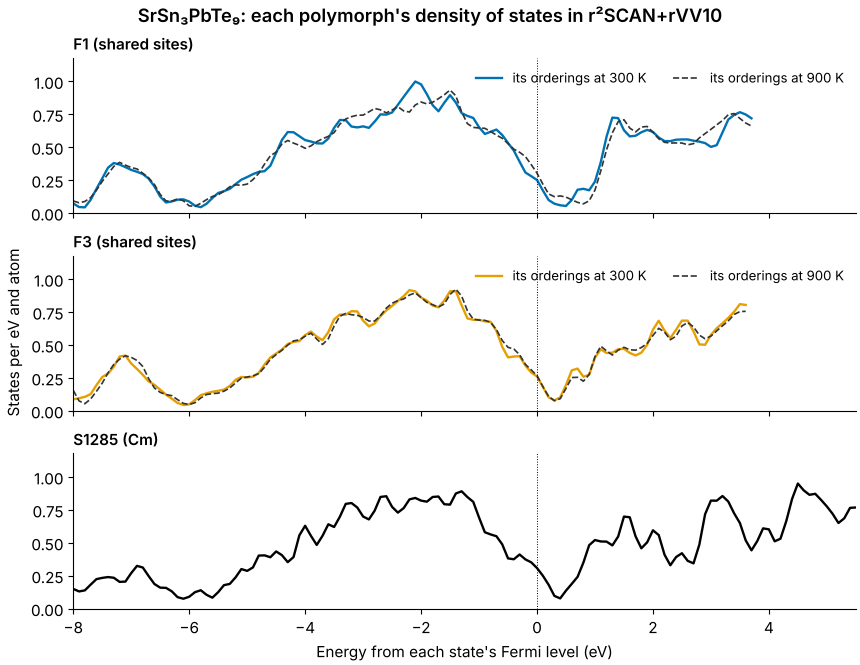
The density of states of F1, F3 and S1285. F1 and F3 are each averaged over its own static orderings, as weighted at 300 and 900 K. At some temperatures one state alone stands for F1. Each state's Fermi level is put at 0, and each is smeared by 0.1 eV.
